# Charges and bonding: GeRh8Au3, polymorph F2-3

GeRh8Au3 is treated as an alloy, with no charges.

It is one ordered structure, in space group Pm.

Bader's analysis divides space at the surfaces across which the electron density has no gradient, so that each nucleus has a basin. The basins were found in the density of all electrons, rebuilt from the projector-augmented waves, with the weights of Yu and Trinkle in critic2. The smooth valence density was then added up in them, since a grid can't resolve the cusps at the nuclei.

The cell has 48 atoms, and these vectors in Å, which fix the axes x, y and z and all fractional coordinates: a₁ = (3.8455, 0.0000, 0.0000); a₂ = (0.0000, 3.8456, 0.0000); a₃ = (-0.0468, -0.0072, 47.3078). The density is that of r²SCAN+rVV10 in VASP at 600 eV, on a 6×6×1 mesh of k-points, and is tabulated on a grid of 60×60×720 points.

```
       N       E                     dE             d eps       ncg     rms          rms(c)
DAV:   1    -0.508565009993E+05   -0.50857E+05   -0.38614E+05 31290   0.269E+03    0.107E+05
DAV:   2    -0.716143328405E+04    0.43695E+05   -0.16955E+05 28710   0.240E+03    0.384E+04
DAV:   3     0.512370719968E+03    0.76738E+04   -0.85146E+04 33945   0.205E+03    0.346E+04
DAV:   4    -0.571555034152E+04   -0.62279E+04   -0.51975E+04 33270   0.970E+02    0.318E+04
DAV:   5    -0.309948949705E+04    0.26161E+04   -0.18542E+04 26835   0.949E+02    0.263E+04
DAV:   6    -0.315894239570E+04   -0.59453E+02   -0.10149E+04 34455   0.367E+02    0.249E+04
DAV:   7    -0.347293262170E+04   -0.31399E+03   -0.33769E+03 32550   0.274E+02    0.240E+04
DAV:   8    -0.298845083943E+04    0.48448E+03   -0.98691E+02 35805   0.110E+02    0.233E+04
DAV:   9    -0.261937500420E+04    0.36908E+03   -0.19646E+03 30570   0.109E+02    0.204E+04
DAV:  10    -0.281051805452E+04   -0.19114E+03   -0.59725E+03 29640   0.269E+02    0.131E+04
DAV:  11    -0.258050697847E+04    0.23001E+03   -0.36419E+03 32460   0.181E+02    0.518E+03
DAV:  12    -0.200441158401E+04    0.57610E+03   -0.21699E+03 30705   0.184E+02    0.416E+03
DAV:  13    -0.187906668820E+04    0.12534E+03   -0.72992E+02 34665   0.817E+01    0.390E+03
DAV:  14    -0.179655640036E+04    0.82510E+02   -0.31502E+02 30855   0.650E+01    0.342E+03
DAV:  15    -0.161637411383E+04    0.18018E+03   -0.40851E+02 31230   0.544E+01    0.347E+03
DAV:  16    -0.153558623114E+04    0.80788E+02   -0.23216E+02 32040   0.489E+01    0.280E+03
DAV:  17    -0.151592443489E+04    0.19662E+02   -0.26160E+02 31755   0.530E+01    0.300E+03
DAV:  18    -0.151359271629E+04    0.23317E+01   -0.15674E+02 28710   0.449E+01    0.261E+03
DAV:  19    -0.147879760562E+04    0.34795E+02   -0.15438E+02 30300   0.463E+01    0.220E+03
DAV:  20    -0.144315499104E+04    0.35643E+02   -0.83449E+01 33000   0.314E+01    0.202E+03
DAV:  21    -0.144088752464E+04    0.22675E+01   -0.11892E+02 31215   0.368E+01    0.202E+03
DAV:  22    -0.143786841357E+04    0.30191E+01   -0.72012E+01 30270   0.387E+01    0.161E+03
DAV:  23    -0.147502531986E+04   -0.37157E+02   -0.22164E+02 31275   0.630E+01    0.948E+02
DAV:  24    -0.143381154942E+04    0.41214E+02   -0.13924E+02 31605   0.479E+01    0.496E+02
DAV:  25    -0.141079699153E+04    0.23015E+02   -0.68880E+01 32610   0.246E+01    0.414E+02
DAV:  26    -0.140951166160E+04    0.12853E+01   -0.29804E+01 30465   0.218E+01    0.390E+02
DAV:  27    -0.140536014348E+04    0.41515E+01   -0.14018E+01 31740   0.129E+01    0.373E+02
DAV:  28    -0.140015039320E+04    0.52098E+01   -0.11611E+01 31095   0.120E+01    0.359E+02
DAV:  29    -0.139974027206E+04    0.41012E+00   -0.17520E+01 31005   0.145E+01    0.371E+02
DAV:  30    -0.139441207523E+04    0.53282E+01   -0.41684E+00 31185   0.101E+01    0.371E+02
DAV:  31    -0.139085842311E+04    0.35537E+01   -0.35841E+00 31200   0.907E+00    0.373E+02
DAV:  32    -0.138799416052E+04    0.28643E+01   -0.41407E+00 30300   0.739E+00    0.375E+02
DAV:  33    -0.138684236784E+04    0.11518E+01   -0.23439E+00 31875   0.677E+00    0.388E+02
DAV:  34    -0.138594617654E+04    0.89619E+00   -0.11692E+00 31380   0.434E+00    0.397E+02
DAV:  35    -0.138627472443E+04   -0.32855E+00   -0.97370E-01 30225   0.523E+00    0.413E+02
DAV:  36    -0.138490337685E+04    0.13713E+01   -0.25813E+00 29505   0.583E+00    0.443E+02
DAV:  37    -0.138571967372E+04   -0.81630E+00   -0.21068E+00 29580   0.806E+00    0.469E+02
DAV:  38    -0.138481078613E+04    0.90889E+00   -0.10454E+00 31470   0.390E+00    0.484E+02
DAV:  39    -0.138482834632E+04   -0.17560E-01   -0.13591E-01 33000   0.135E+00    0.487E+02
DAV:  40    -0.138497153990E+04   -0.14319E+00   -0.51490E-02 30540   0.954E-01    0.479E+02
DAV:  41    -0.138524926766E+04   -0.27773E+00   -0.12252E-01 29130   0.169E+00    0.459E+02
DAV:  42    -0.138519567493E+04    0.53593E-01   -0.31483E-02 30615   0.813E-01    0.466E+02
DAV:  43    -0.138527060504E+04   -0.74930E-01   -0.13454E-02 32220   0.590E-01    0.459E+02
DAV:  44    -0.138512946648E+04    0.14114E+00   -0.10497E-01 29610   0.191E+00    0.437E+02
DAV:  45    -0.138510344052E+04    0.26026E-01   -0.27994E-01 29130   0.290E+00    0.383E+02
DAV:  46    -0.138493945870E+04    0.16398E+00   -0.20083E-01 30705   0.179E+00    0.352E+02
DAV:  47    -0.138899324135E+04   -0.40538E+01   -0.17640E+01 31470   0.146E+01    0.292E+01
DAV:  48    -0.138625530360E+04    0.27379E+01   -0.46570E+00 31230   0.782E+00    0.243E+01
DAV:  49    -0.138611086297E+04    0.14444E+00   -0.15048E+00 30465   0.612E+00    0.209E+01
DAV:  50    -0.138535261698E+04    0.75825E+00   -0.10507E+00 31425   0.536E+00    0.166E+01
DAV:  51    -0.138443016208E+04    0.92245E+00   -0.13672E+00 30465   0.519E+00    0.110E+01
DAV:  52    -0.138420980319E+04    0.22036E+00   -0.24771E+00 31365   0.627E+00    0.765E+00
DAV:  53    -0.138410158748E+04    0.10822E+00   -0.63294E-01 33180   0.335E+00    0.634E+00
DAV:  54    -0.138404624970E+04    0.55338E-01   -0.15635E-01 31785   0.206E+00    0.536E+00
DAV:  55    -0.138398250789E+04    0.63742E-01   -0.19251E-01 30360   0.239E+00    0.374E+00
DAV:  56    -0.138396514289E+04    0.17365E-01   -0.14761E-01 29610   0.230E+00    0.291E+00
DAV:  57    -0.138394394889E+04    0.21194E-01   -0.88194E-02 30825   0.178E+00    0.184E+00
DAV:  58    -0.138393874155E+04    0.52073E-02   -0.54380E-02 30615   0.135E+00    0.147E+00
DAV:  59    -0.138393523411E+04    0.35074E-02   -0.20047E-02 28845   0.982E-01    0.123E+00
DAV:  60    -0.138393308430E+04    0.21498E-02   -0.97008E-03 30735   0.610E-01    0.877E-01
DAV:  61    -0.138393171728E+04    0.13670E-02   -0.10098E-02 30315   0.637E-01    0.678E-01
DAV:  62    -0.138393017929E+04    0.15380E-02   -0.10100E-02 29760   0.566E-01    0.508E-01
DAV:  63    -0.138392942389E+04    0.75540E-03   -0.34645E-03 30675   0.325E-01    0.348E-01
DAV:  64    -0.138392962222E+04   -0.19833E-03   -0.10037E-03 28890   0.194E-01    0.293E-01
DAV:  65    -0.138392944924E+04    0.17298E-03   -0.78890E-04 27795   0.196E-01    0.207E-01
DAV:  66    -0.138392935958E+04    0.89667E-04   -0.46698E-04 27795   0.141E-01    0.154E-01
DAV:  67    -0.138392941448E+04   -0.54908E-04   -0.37326E-04 28860   0.121E-01    0.141E-01
DAV:  68    -0.138392933544E+04    0.79040E-04   -0.16038E-04 22350   0.939E-02    0.108E-01
DAV:  69    -0.138392932848E+04    0.69602E-05   -0.41552E-05 13905   0.457E-02
   1 F= -.13839293E+04 E0= -.13838384E+04  d E =-.181879E+00
```

This is critic2's table, with the atoms in order of atomic number. Volumes are in bohr³, each of 0.14818 Å³. The last column has the valence electrons in each basin, and the columns cp, ncp and mult, which label the sites, aren't used. Nor are Pop and Lap, the sums of the whole density and its Laplacian, which the cusps spoil.

```
* Integrated atomic properties
# Integrable properties 1 to 4
# Id   cp   ncp   Name  Z   mult     Volume            Pop             Lap          electrons
  1    1    1      Ge   32  --   8.87483394E+01  3.00374356E+01 -4.67152034E-02  1.34864980E+01
  2    2    2      Ge   32  --   8.06162044E+01  3.00084809E+01 -5.27807300E-03  1.34823699E+01
  3    3    3      Ge   32  --   7.89901885E+01  3.10858624E+01 -8.31409896E-02  1.34396833E+01
  4    4    4      Ge   32  --   8.11081417E+01  2.99684429E+01  4.31392786E-02  1.34976193E+01
  5    5    5      Rh   45  --   9.49600879E+01  4.33799311E+01 -5.86453429E-02  1.71054292E+01
  6    6    6      Rh   45  --   9.63274619E+01  4.34280851E+01  2.41653965E-02  1.71761817E+01
  7    7    7      Rh   45  --   9.37012217E+01  4.33492673E+01  2.08958705E-02  1.70183414E+01
  8    8    8      Rh   45  --   9.69808537E+01  4.34733169E+01 -1.06721270E-03  1.72170122E+01
  9    9    9      Rh   45  --   9.48990135E+01  4.33793372E+01  6.94160513E-02  1.71275067E+01
  10   10   10     Rh   45  --   9.34887108E+01  4.34863627E+01  1.84859240E-02  1.69980427E+01
  11   11   11     Rh   45  --   9.34239186E+01  4.33585879E+01 -7.32561325E-03  1.70010949E+01
  12   12   12     Rh   45  --   9.32665786E+01  4.42016629E+01  7.80680908E-03  1.69849926E+01
  13   13   13     Rh   45  --   9.65628755E+01  4.43212014E+01  1.86495726E-01  1.70473147E+01
  14   14   14     Rh   45  --   9.33832422E+01  4.34126563E+01 -1.29460891E-02  1.70010199E+01
  15   15   15     Rh   45  --   9.36738301E+01  4.43193837E+01  6.15823566E-02  1.70100347E+01
  16   16   16     Rh   45  --   9.54060962E+01  4.36001817E+01 -2.23543777E-02  1.71033606E+01
  17   17   17     Rh   45  --   9.32080458E+01  4.37384398E+01 -7.77859805E-03  1.69984735E+01
  18   18   18     Rh   45  --   9.29347182E+01  4.34648558E+01 -6.62220224E-02  1.69918638E+01
  19   19   19     Rh   45  --   9.28993726E+01  4.33053195E+01 -6.43622160E-02  1.69916666E+01
  20   20   20     Rh   45  --   9.50287200E+01  4.33885050E+01  1.32174849E-02  1.71305041E+01
  21   21   21     Rh   45  --   9.49641267E+01  4.33818283E+01 -5.92327597E-02  1.71057073E+01
  22   22   22     Rh   45  --   1.04370440E+02  4.33837317E+01 -8.86092892E-02  1.70976138E+01
  23   23   23     Rh   45  --   9.63259152E+01  4.34266382E+01  2.36778578E-02  1.71766787E+01
  24   24   24     Rh   45  --   9.32376136E+01  4.32950370E+01  4.36327079E-02  1.69854431E+01
  25   25   25     Rh   45  --   9.69793721E+01  4.34708484E+01 -4.68151449E-03  1.72169578E+01
  26   26   26     Rh   45  --   9.36459289E+01  4.34973479E+01  6.73034393E-02  1.70133544E+01
  27   27   27     Rh   45  --   9.34219804E+01  4.33577269E+01 -2.47877037E-04  1.70009680E+01
  28   28   28     Rh   45  --   9.36320766E+01  4.40373725E+01 -1.07354467E-02  1.70159399E+01
  29   29   29     Rh   45  --   9.65624297E+01  4.42426920E+01  1.63124705E-01  1.70473268E+01
  30   30   30     Rh   45  --   9.33852404E+01  4.34128814E+01 -1.56503182E-02  1.70011986E+01
  31   31   31     Rh   45  --   9.35811838E+01  4.39344358E+01  5.49605243E-02  1.70017520E+01
  32   32   32     Rh   45  --   9.54032283E+01  4.36003078E+01 -5.09826048E-02  1.71030803E+01
  33   33   33     Rh   45  --   9.31831508E+01  4.38304389E+01 -2.62134005E-02  1.69950816E+01
  34   34   34     Rh   45  --   9.29362997E+01  4.34649103E+01 -6.42831071E-02  1.69921235E+01
  35   35   35     Rh   45  --   9.33445835E+01  4.36244567E+01 -4.48233514E-02  1.70976536E+01
  36   36   36     Rh   45  --   9.29010138E+01  4.33060005E+01 -6.78397676E-02  1.69917093E+01
  37   37   37     Au   79  --   1.13327206E+02  7.30216786E+01 -8.73766749E-02  1.89984349E+01
  38   38   38     Au   79  --   1.13537518E+02  7.29997816E+01  6.40075021E-03  1.90007121E+01
  39   39   39     Au   79  --   1.15855213E+02  7.39841938E+01  5.32745028E-02  1.90873068E+01
  40   40   40     Au   79  --   1.13570253E+02  7.22457120E+01  2.88400380E-03  1.89917760E+01
  41   41   41     Au   79  --   1.13393630E+02  7.39893385E+01 -2.81562121E-03  1.90054814E+01
  42   42   42     Au   79  --   1.11790953E+02  7.90009719E+01 -6.21192712E-02  1.90637441E+01
  43   43   43     Au   79  --   1.13252846E+02  7.51179113E+01  8.94081784E-02  1.89975004E+01
  44   44   44     Au   79  --   1.15851107E+02  7.39614327E+01  5.05282521E-02  1.90872302E+01
  45   45   45     Au   79  --   1.13537022E+02  7.29030039E+01 -5.67012551E-03  1.90007027E+01
  46   46   46     Au   79  --   1.13605820E+02  7.18041582E+01 -2.56907758E-03  1.90156354E+01
  47   47   47     Au   79  --   1.13393217E+02  7.40139680E+01 -5.18783485E-04  1.90054695E+01
  48   48   48     Au   79  --   1.12480624E+02  7.88082523E+01 -3.01950908E-02  1.90943989E+01
------------------------------------------------------------------------------------------------
  Sum                            4.72107761E+03  2.40782437E+03 -2.01216335E-11  8.27999991E+02
```

critic2 took 5.1 s, reading the grids included, with 16 threads (AMD EPYC).

The basins hold 828.000 of the cell's 828 valence electrons, and fill 699.59 of its 699.59 Å³. An atom's charge is the valence count that the calculation gives it, less the electrons N in its basin. Its radius is that of a sphere of the basin's volume.

| Site | Atoms | Fractional position | Valence | N | Charge (e) | Volume (Å³) | Radius (Å) |
| --- | --- | --- | --- | --- | --- | --- | --- |
| Ge1 | 1 | 0.839 0.175 0.236 | 14 | 13.486 | +0.514 | 13.15 | 1.46 |
| Ge2 | 1 | 0.841 0.175 0.310 | 14 | 13.482 | +0.518 | 11.95 | 1.42 |
| Ge3 | 1 | 0.851 0.177 0.862 | 14 | 13.440 | +0.560 | 11.71 | 1.41 |
| Ge4 | 1 | 0.343 0.676 0.389 | 14 | 13.498 | +0.502 | 12.02 | 1.42 |
| Rh1 | 1 | 0.343 0.176 0.427 | 17 | 17.105 | -0.105 | 14.07 | 1.50 |
| Rh2 | 1 | 0.342 0.176 0.349 | 17 | 17.176 | -0.176 | 14.27 | 1.50 |
| Rh3 | 1 | 0.844 0.176 0.467 | 17 | 17.018 | -0.018 | 13.89 | 1.49 |
| Rh4 | 1 | 0.340 0.175 0.271 | 17 | 17.217 | -0.217 | 14.37 | 1.51 |
| Rh5 | 1 | 0.842 0.176 0.388 | 17 | 17.128 | -0.128 | 14.06 | 1.50 |
| Rh6 | 1 | 0.845 0.177 0.546 | 17 | 16.998 | +0.002 | 13.85 | 1.49 |
| Rh7 | 1 | 0.348 0.177 0.665 | 17 | 17.001 | -0.001 | 13.84 | 1.49 |
| Rh8 | 1 | 0.849 0.177 0.783 | 17 | 16.985 | +0.015 | 13.82 | 1.49 |
| Rh9 | 1 | 0.351 0.177 0.900 | 17 | 17.047 | -0.047 | 14.31 | 1.51 |
| Rh10 | 1 | 0.346 0.177 0.586 | 17 | 17.001 | -0.001 | 13.84 | 1.49 |
| Rh11 | 1 | 0.848 0.177 0.704 | 17 | 17.010 | -0.010 | 13.88 | 1.49 |
| Rh12 | 1 | 0.350 0.177 0.823 | 17 | 17.103 | -0.103 | 14.14 | 1.50 |
| Rh13 | 1 | 0.847 0.177 0.625 | 17 | 16.998 | +0.002 | 13.81 | 1.49 |
| Rh14 | 1 | 0.349 0.177 0.744 | 17 | 16.992 | +0.008 | 13.77 | 1.49 |
| Rh15 | 1 | 0.345 0.176 0.506 | 17 | 16.992 | +0.008 | 13.77 | 1.49 |
| Rh16 | 1 | 0.341 0.675 0.311 | 17 | 17.131 | -0.131 | 14.08 | 1.50 |
| Rh17 | 1 | 0.843 0.676 0.427 | 17 | 17.106 | -0.106 | 14.07 | 1.50 |
| Rh18 | 1 | 0.340 0.675 0.229 | 17 | 17.098 | -0.098 | 15.47 | 1.55 |
| Rh19 | 1 | 0.842 0.676 0.349 | 17 | 17.177 | -0.177 | 14.27 | 1.50 |
| Rh20 | 1 | 0.344 0.676 0.468 | 17 | 16.985 | +0.015 | 13.82 | 1.49 |
| Rh21 | 1 | 0.840 0.675 0.271 | 17 | 17.217 | -0.217 | 14.37 | 1.51 |
| Rh22 | 1 | 0.345 0.677 0.546 | 17 | 17.013 | -0.013 | 13.88 | 1.49 |
| Rh23 | 1 | 0.848 0.677 0.665 | 17 | 17.001 | -0.001 | 13.84 | 1.49 |
| Rh24 | 1 | 0.349 0.677 0.783 | 17 | 17.016 | -0.016 | 13.87 | 1.49 |
| Rh25 | 1 | 0.851 0.677 0.900 | 17 | 17.047 | -0.047 | 14.31 | 1.51 |
| Rh26 | 1 | 0.846 0.677 0.586 | 17 | 17.001 | -0.001 | 13.84 | 1.49 |
| Rh27 | 1 | 0.348 0.677 0.704 | 17 | 17.002 | -0.002 | 13.87 | 1.49 |
| Rh28 | 1 | 0.850 0.677 0.823 | 17 | 17.103 | -0.103 | 14.14 | 1.50 |
| Rh29 | 1 | 0.347 0.677 0.625 | 17 | 16.995 | +0.005 | 13.81 | 1.49 |
| Rh30 | 1 | 0.849 0.677 0.744 | 17 | 16.992 | +0.008 | 13.77 | 1.49 |
| Rh31 | 1 | 0.350 0.677 0.862 | 17 | 17.098 | -0.098 | 13.83 | 1.49 |
| Rh32 | 1 | 0.845 0.676 0.506 | 17 | 16.992 | +0.008 | 13.77 | 1.49 |
| Au1 | 1 | 0.347 0.675 0.041 | 19 | 18.998 | +0.002 | 16.79 | 1.59 |
| Au2 | 1 | 0.844 0.674 0.089 | 19 | 19.001 | -0.001 | 16.82 | 1.59 |
| Au3 | 1 | 0.340 0.175 0.185 | 19 | 19.087 | -0.087 | 17.17 | 1.60 |
| Au4 | 1 | 0.341 0.674 0.138 | 19 | 18.992 | +0.008 | 16.83 | 1.59 |
| Au5 | 1 | 0.850 0.676 0.993 | 19 | 19.006 | -0.006 | 16.80 | 1.59 |
| Au6 | 1 | 0.851 0.177 0.944 | 19 | 19.064 | -0.064 | 16.57 | 1.58 |
| Au7 | 1 | 0.847 0.175 0.040 | 19 | 18.997 | +0.003 | 16.78 | 1.59 |
| Au8 | 1 | 0.840 0.675 0.185 | 19 | 19.087 | -0.087 | 17.17 | 1.60 |
| Au9 | 1 | 0.344 0.174 0.088 | 19 | 19.001 | -0.001 | 16.82 | 1.59 |
| Au10 | 1 | 0.841 0.174 0.135 | 19 | 19.016 | -0.016 | 16.83 | 1.59 |
| Au11 | 1 | 0.350 0.176 0.993 | 19 | 19.006 | -0.006 | 16.80 | 1.59 |
| Au12 | 1 | 0.351 0.677 0.945 | 19 | 19.094 | -0.094 | 16.67 | 1.58 |

For an error bar the charges were found again in r²SCAN with lighter settings: 500 eV, a 6×6×1 mesh, a grid of 48×48×576 points and no rVV10.

```
* Integrated atomic properties
# Integrable properties 1 to 4
# Id   cp   ncp   Name  Z   mult     Volume            Pop             Lap          electrons
  1    1    1      Ge   32  --   8.82987598E+01  2.99991158E+01 -3.83459107E-02  1.34687502E+01
  2    2    2      Ge   32  --   7.99051574E+01  2.98286245E+01 -9.68367911E-02  1.34522465E+01
  3    3    3      Ge   32  --   7.82609237E+01  2.98804722E+01 -2.87432531E-01  1.34088563E+01
  4    4    4      Ge   32  --   8.03987716E+01  2.98501720E+01  3.83322639E-02  1.34676244E+01
  5    5    5      Rh   45  --   9.50819759E+01  4.31479002E+01 -1.58999240E-01  1.71108515E+01
  6    6    6      Rh   45  --   9.65784208E+01  4.30838432E+01  9.01889764E-02  1.71874623E+01
  7    7    7      Rh   45  --   9.37053844E+01  4.31233371E+01 -2.58597177E-02  1.70186214E+01
  8    8    8      Rh   45  --   9.72076861E+01  4.29381489E+01  5.57544683E-02  1.72267987E+01
  9    9    9      Rh   45  --   9.50949722E+01  4.25579277E+01  2.11364234E-03  1.71352134E+01
  10   10   10     Rh   45  --   9.34883829E+01  4.23989559E+01  3.89109731E-02  1.69983900E+01
  11   11   11     Rh   45  --   9.34263675E+01  4.31657326E+01 -1.74123604E-02  1.70011851E+01
  12   12   12     Rh   45  --   9.32546129E+01  4.34177955E+01 -1.13560528E-01  1.69841200E+01
  13   13   13     Rh   45  --   9.67919168E+01  4.30330406E+01  3.04621591E-01  1.70564007E+01
  14   14   14     Rh   45  --   9.33810057E+01  4.25617158E+01  3.79199529E-02  1.70008905E+01
  15   15   15     Rh   45  --   9.36870150E+01  4.27677547E+01  4.67300635E-02  1.70102875E+01
  16   16   16     Rh   45  --   9.55500622E+01  4.35352696E+01 -1.61171345E-02  1.71094842E+01
  17   17   17     Rh   45  --   9.31886152E+01  4.31218244E+01 -4.38805160E-02  1.69976112E+01
  18   18   18     Rh   45  --   9.29187641E+01  4.26455931E+01  8.39565620E-02  1.69913749E+01
  19   19   19     Rh   45  --   9.29022926E+01  4.26888873E+01  2.65401678E-02  1.69917214E+01
  20   20   20     Rh   45  --   9.52386170E+01  4.32825987E+01 -1.04427163E-01  1.71388635E+01
  21   21   21     Rh   45  --   9.50917362E+01  4.31495396E+01 -1.59355645E-01  1.71112056E+01
  22   22   22     Rh   45  --   1.04732270E+02  4.30470716E+01  1.03451178E-02  1.71106297E+01
  23   23   23     Rh   45  --   9.65821805E+01  4.30785147E+01  8.39560099E-02  1.71875256E+01
  24   24   24     Rh   45  --   9.32303551E+01  4.24959732E+01  1.43795762E-01  1.69848960E+01
  25   25   25     Rh   45  --   9.71986730E+01  4.29156450E+01  4.34679558E-02  1.72262220E+01
  26   26   26     Rh   45  --   9.36509262E+01  4.24162561E+01  9.97590796E-03  1.70131726E+01
  27   27   27     Rh   45  --   9.34298834E+01  4.31683118E+01 -1.40752562E-02  1.70016292E+01
  28   28   28     Rh   45  --   9.36635296E+01  4.34864453E+01 -8.75183434E-02  1.70174731E+01
  29   29   29     Rh   45  --   9.67898037E+01  4.30405363E+01  2.87846062E-01  1.70562600E+01
  30   30   30     Rh   45  --   9.33850952E+01  4.25610774E+01  3.61679042E-02  1.70012738E+01
  31   31   31     Rh   45  --   9.35778374E+01  4.29551510E+01  2.21851291E-02  1.70014827E+01
  32   32   32     Rh   45  --   9.55462692E+01  4.35218706E+01 -5.67115336E-02  1.71093478E+01
  33   33   33     Rh   45  --   9.31925023E+01  4.31793143E+01 -6.82170587E-02  1.69955298E+01
  34   34   34     Rh   45  --   9.29238824E+01  4.26467820E+01  8.03626933E-02  1.69915859E+01
  35   35   35     Rh   45  --   9.35076535E+01  4.29215757E+01 -2.71282974E-01  1.71042934E+01
  36   36   36     Rh   45  --   9.29033251E+01  4.26883868E+01  2.67165345E-02  1.69918687E+01
  37   37   37     Au   79  --   1.13326466E+02  7.19989355E+01 -8.89263916E-02  1.89984704E+01
  38   38   38     Au   79  --   1.13538009E+02  7.23568150E+01 -1.62672286E-03  1.90007344E+01
  39   39   39     Au   79  --   1.15803464E+02  7.21107823E+01  9.27893695E-03  1.90857326E+01
  40   40   40     Au   79  --   1.13567489E+02  7.18011278E+01 -9.67950380E-02  1.89915896E+01
  41   41   41     Au   79  --   1.13389877E+02  7.27418697E+01  7.46330522E-03  1.90051183E+01
  42   42   42     Au   79  --   1.11696257E+02  7.53161921E+01  1.25937272E-02  1.90606035E+01
  43   43   43     Au   79  --   1.13253656E+02  7.37154002E+01  9.00905124E-02  1.89975738E+01
  44   44   44     Au   79  --   1.15799068E+02  7.21324480E+01  1.46337045E-02  1.90856248E+01
  45   45   45     Au   79  --   1.13537629E+02  7.23528129E+01  1.20758366E-03  1.90007385E+01
  46   46   46     Au   79  --   1.13607507E+02  7.35414016E+01  9.99120288E-02  1.90156259E+01
  47   47   47     Au   79  --   1.13389935E+02  7.27237330E+01 -4.23023787E-03  1.90050518E+01
  48   48   48     Au   79  --   1.12402630E+02  7.52267909E+01  4.65435573E-02  1.90919416E+01
------------------------------------------------------------------------------------------------
  Sum                            4.72107761E+03  2.37031947E+03 -3.35005634E-12  8.27999955E+02
```

critic2 took 4.1 s, reading the grids included, with 16 threads (AMD EPYC).

The error bar is the size of the change in each element's mean. It covers the settings, but neither the functional nor the choice of how to divide space. The runs have the same k-points, so it doesn't cover those either.

| Element | First run (e) | Lighter settings (e) | ± |
| --- | --- | --- | --- |
| Ge | +0.523 | +0.551 | 0.027 |
| Rh | -0.055 | -0.058 | 0.004 |
| Au | -0.029 | -0.028 | 0.001 |

Hirshfeld's rule divides space otherwise. It shares the density at each point among the atoms in proportion to their free, neutral densities, and usually gives smaller charges. Here it was applied to the smooth valence density of the first run.

```
* Integrated atomic properties
# Integrable properties 1 to 4
# Id   cp   ncp   Name  Z   mult     Volume            Pop             Lap          electrons
  1    1    1      Ge   32  --   9.89299928E+01  3.05596625E+01  1.73283277E+00  1.39651626E+01
  2    2    2      Ge   32  --   8.89429037E+01  3.05133711E+01  1.67260425E+00  1.39365006E+01
  3    3    3      Ge   32  --   8.82979355E+01  3.16389996E+01  1.74445291E+00  1.39399212E+01
  4    4    4      Ge   32  --   8.91995460E+01  3.04620108E+01  1.67712843E+00  1.39399906E+01
  5    5    5      Rh   45  --   9.32752874E+01  4.32775296E+01 -3.13197054E-01  1.70127098E+01
  6    6    6      Rh   45  --   9.34629291E+01  4.32567808E+01 -5.71700275E-01  1.70217399E+01
  7    7    7      Rh   45  --   9.34498072E+01  4.33377772E+01 -1.64674520E-02  1.70069860E+01
  8    8    8      Rh   45  --   9.38012352E+01  4.32651378E+01 -6.23609171E-01  1.70295415E+01
  9    9    9      Rh   45  --   9.29332267E+01  4.32549066E+01 -4.86708580E-01  1.70183067E+01
  10   10   10     Rh   45  --   9.34794961E+01  4.34864632E+01  1.89751859E-03  1.69981307E+01
  11   11   11     Rh   45  --   9.34111107E+01  4.33579256E+01 -1.67256957E-03  1.70005090E+01
  12   12   12     Rh   45  --   9.34214363E+01  4.42091786E+01  2.78338335E-03  1.69927918E+01
  13   13   13     Rh   45  --   9.71929481E+01  4.43220179E+01 -1.17154676E-02  1.70547529E+01
  14   14   14     Rh   45  --   9.33727688E+01  4.34121468E+01 -1.34468319E-03  1.70004998E+01
  15   15   15     Rh   45  --   9.35264496E+01  4.43126063E+01 -9.63012220E-03  1.70032434E+01
  16   16   16     Rh   45  --   9.36677402E+01  4.35005707E+01 -2.95295748E-01  1.70124425E+01
  17   17   17     Rh   45  --   9.32421898E+01  4.37398964E+01  2.39640425E-03  1.69999519E+01
  18   18   18     Rh   45  --   9.30383099E+01  4.34690647E+01  7.24285135E-03  1.69960651E+01
  19   19   19     Rh   45  --   9.30022651E+01  4.33095753E+01  6.86798665E-03  1.69958806E+01
  20   20   20     Rh   45  --   9.29447116E+01  4.32564684E+01 -4.89058523E-01  1.70139079E+01
  21   21   21     Rh   45  --   9.32752465E+01  4.32791944E+01 -3.13651666E-01  1.70128397E+01
  22   22   22     Rh   45  --   1.04029740E+02  4.33498348E+01 -2.30205518E-01  1.70745569E+01
  23   23   23     Rh   45  --   9.34629768E+01  4.32554982E+01 -5.70882280E-01  1.70220260E+01
  24   24   24     Rh   45  --   9.33935719E+01  4.33027650E+01  1.03095545E-03  1.69935050E+01
  25   25   25     Rh   45  --   9.38017220E+01  4.32628016E+01 -6.23539326E-01  1.70295337E+01
  26   26   26     Rh   45  --   9.34579463E+01  4.34884672E+01 -1.09215226E-02  1.70044857E+01
  27   27   27     Rh   45  --   9.34111279E+01  4.33571975E+01 -1.19731958E-03  1.70004426E+01
  28   28   28     Rh   45  --   9.34073593E+01  4.40270655E+01 -1.55129085E-02  1.70058260E+01
  29   29   29     Rh   45  --   9.71930369E+01  4.42435565E+01 -1.13239485E-02  1.70547793E+01
  30   30   30     Rh   45  --   9.33727970E+01  4.34122443E+01 -1.78081869E-03  1.70006114E+01
  31   31   31     Rh   45  --   9.35261720E+01  4.39323449E+01 -1.89892643E-03  1.69996217E+01
  32   32   32     Rh   45  --   9.36676883E+01  4.35008478E+01 -2.95103141E-01  1.70123148E+01
  33   33   33     Rh   45  --   9.32468809E+01  4.38334622E+01  5.48728251E-03  1.69980531E+01
  34   34   34     Rh   45  --   9.30382673E+01  4.34690471E+01  7.21608606E-03  1.69961941E+01
  35   35   35     Rh   45  --   9.20577533E+01  4.35260331E+01 -4.16139305E-01  1.70141529E+01
  36   36   36     Rh   45  --   9.30022352E+01  4.33101643E+01  6.77285469E-03  1.69958556E+01
  37   37   37     Au   79  --   1.13321991E+02  7.30213797E+01  1.20857090E-03  1.89981326E+01
  38   38   38     Au   79  --   1.13522054E+02  7.29994089E+01 -5.25432488E-04  1.90003414E+01
  39   39   39     Au   79  --   1.12649013E+02  7.38575192E+01 -4.13949272E-01  1.89653060E+01
  40   40   40     Au   79  --   1.13414336E+02  7.22400015E+01 -7.81978922E-03  1.89861121E+01
  41   41   41     Au   79  --   1.13209317E+02  7.39832865E+01 -1.46756423E-02  1.89994751E+01
  42   42   42     Au   79  --   1.09396057E+02  7.88918983E+01 -3.27376944E-01  1.89581835E+01
  43   43   43     Au   79  --   1.13305413E+02  7.51199545E+01  8.74570273E-04  1.89995453E+01
  44   44   44     Au   79  --   1.12647967E+02  7.38348678E+01 -4.13666912E-01  1.89653348E+01
  45   45   45     Au   79  --   1.13521894E+02  7.29026419E+01 -4.02384047E-04  1.90003419E+01
  46   46   46     Au   79  --   1.13500401E+02  7.17998795E+01 -1.40051776E-02  1.90113993E+01
  47   47   47     Au   79  --   1.13209222E+02  7.40079292E+01 -1.46861488E-02  1.89994763E+01
  48   48   48     Au   79  --   1.09443137E+02  7.86729922E+01 -3.51132798E-01  1.89625095E+01
------------------------------------------------------------------------------------------------
  Sum                            4.72107761E+03  2.40782437E+03 -7.68725084E-11  8.27999991E+02
```

critic2 took 12.2 s, reading the grids included, with 16 threads (AMD EPYC).

| Element | Valence | Mean N | Hirshfeld charge (e) | Bader charge (e) |
| --- | --- | --- | --- | --- |
| Ge | 14 | 13.945 | +0.055 | +0.523 |
| Rh | 17 | 17.012 | -0.012 | -0.055 |
| Au | 19 | 18.987 | +0.013 | -0.029 |

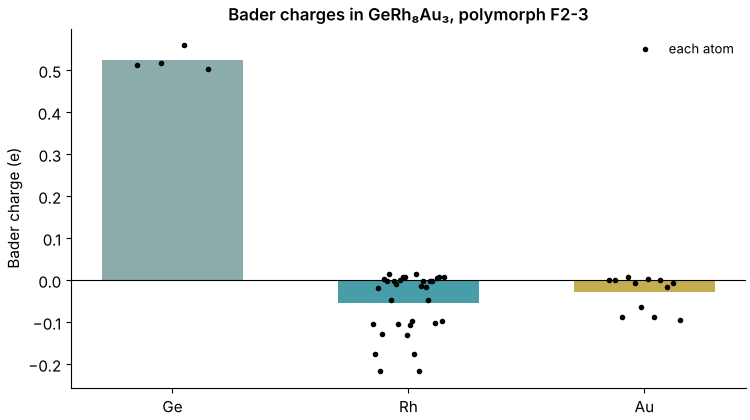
The Bader charge of each atom (dots) and each element's mean (bars).

Neighbours are pairs with no third atom in the sphere that they span, and within 1.2 times either atom's nearest distance, with each distance scaled by the two covalent radii. A contact with under a fifth of the density of the densest one between the same elements is left out, as is one whose line dips twice. Along each pair's straight line the density of all electrons was interpolated, and its least value found. That lies close to the bond critical point of an unbent bond. It is low where closed shells touch, and higher where electrons are shared. Its place divides the distance into two radii.

| Pair | Distance (Å) | In the cell | Least density (e/Å³) | First radius (Å) | Second radius (Å) |
| --- | --- | --- | --- | --- | --- |
| Rh25–Rh31 | 2.627 | 1 | 0.414 | 1.31 | 1.31 |
| Rh31–Rh9 | 2.627 | 1 | 0.414 | 1.31 | 1.31 |
| Rh25–Rh31 | 2.628 | 1 | 0.413 | 1.31 | 1.31 |
| Rh31–Rh9 | 2.628 | 1 | 0.413 | 1.31 | 1.31 |
| Rh16–Rh2 | 2.657 | 1 | 0.387 | 1.30 | 1.36 |
| Rh16–Rh19 | 2.657 | 1 | 0.387 | 1.30 | 1.36 |
| Rh2–Rh5 | 2.658 | 1 | 0.386 | 1.36 | 1.30 |
| Rh16–Rh19 | 2.658 | 1 | 0.386 | 1.30 | 1.36 |
| Rh16–Rh2 | 2.658 | 1 | 0.387 | 1.30 | 1.36 |
| Rh19–Rh5 | 2.658 | 1 | 0.386 | 1.36 | 1.30 |
| Rh2–Rh5 | 2.659 | 1 | 0.385 | 1.36 | 1.30 |
| Rh19–Rh5 | 2.659 | 1 | 0.385 | 1.36 | 1.30 |
| Rh20–Rh32 | 2.659 | 1 | 0.392 | 1.33 | 1.33 |
| Rh15–Rh20 | 2.660 | 2 | 0.391 | 1.33 | 1.33 |
| Rh20–Rh32 | 2.660 | 1 | 0.391 | 1.33 | 1.33 |
| Rh12–Rh31 | 2.662 | 1 | 0.386 | 1.33 | 1.33 |
| Rh28–Rh31 | 2.662 | 1 | 0.385 | 1.33 | 1.33 |
| Rh12–Rh31 | 2.663 | 1 | 0.385 | 1.33 | 1.33 |
| Rh28–Rh31 | 2.663 | 1 | 0.385 | 1.33 | 1.33 |
| Rh1–Rh5 | 2.668 | 1 | 0.383 | 1.33 | 1.33 |
| Rh14–Rh24 | 2.668 | 1 | 0.380 | 1.33 | 1.33 |
| Rh16–Rh21 | 2.668 | 2 | 0.384 | 1.33 | 1.33 |
| Rh16–Rh4 | 2.668 | 2 | 0.384 | 1.33 | 1.33 |
| Rh17–Rh5 | 2.668 | 1 | 0.383 | 1.33 | 1.33 |
| Rh24–Rh30 | 2.668 | 1 | 0.380 | 1.33 | 1.33 |
| Rh14–Rh24 | 2.669 | 1 | 0.380 | 1.33 | 1.33 |
| Rh17–Rh5 | 2.669 | 1 | 0.382 | 1.33 | 1.33 |
| Rh24–Rh30 | 2.669 | 1 | 0.380 | 1.33 | 1.33 |
| Rh1–Rh5 | 2.670 | 1 | 0.382 | 1.33 | 1.33 |
| Rh14–Rh8 | 2.670 | 1 | 0.384 | 1.33 | 1.33 |
| Rh30–Rh8 | 2.670 | 1 | 0.384 | 1.33 | 1.33 |
| Rh14–Rh8 | 2.671 | 1 | 0.383 | 1.34 | 1.34 |
| Rh30–Rh8 | 2.671 | 1 | 0.383 | 1.34 | 1.34 |
| Rh3–Rh32 | 2.679 | 1 | 0.372 | 1.34 | 1.34 |
| Rh10–Rh29 | 2.679 | 1 | 0.375 | 1.34 | 1.34 |
| Rh15–Rh3 | 2.679 | 1 | 0.372 | 1.34 | 1.34 |
| Rh26–Rh29 | 2.679 | 1 | 0.376 | 1.34 | 1.34 |
| Rh3–Rh32 | 2.680 | 1 | 0.372 | 1.34 | 1.34 |
| Rh10–Rh29 | 2.680 | 1 | 0.375 | 1.34 | 1.34 |
| Rh13–Rh23 | 2.680 | 2 | 0.374 | 1.34 | 1.34 |
| Rh13–Rh7 | 2.680 | 1 | 0.375 | 1.34 | 1.34 |
| Rh15–Rh3 | 2.680 | 1 | 0.372 | 1.34 | 1.34 |
| Rh26–Rh29 | 2.680 | 1 | 0.375 | 1.34 | 1.34 |
| Rh10–Rh13 | 2.681 | 1 | 0.372 | 1.34 | 1.34 |
| Rh13–Rh7 | 2.681 | 1 | 0.374 | 1.34 | 1.34 |
| Rh10–Rh13 | 2.682 | 1 | 0.372 | 1.34 | 1.34 |
| Rh13–Rh26 | 2.682 | 2 | 0.372 | 1.34 | 1.34 |
| Rh23–Rh29 | 2.682 | 1 | 0.372 | 1.34 | 1.34 |
| Rh29–Rh7 | 2.682 | 2 | 0.372 | 1.34 | 1.34 |
| Rh11–Rh7 | 2.683 | 1 | 0.371 | 1.34 | 1.34 |
| Rh11–Rh23 | 2.683 | 2 | 0.371 | 1.34 | 1.34 |
| Rh14–Rh27 | 2.683 | 2 | 0.373 | 1.34 | 1.34 |
| Rh15–Rh6 | 2.683 | 1 | 0.372 | 1.34 | 1.34 |
| Rh23–Rh29 | 2.683 | 1 | 0.372 | 1.34 | 1.34 |
| Rh27–Rh30 | 2.683 | 2 | 0.373 | 1.34 | 1.34 |
| Rh11–Rh7 | 2.684 | 1 | 0.371 | 1.34 | 1.34 |
| Rh15–Rh22 | 2.684 | 1 | 0.370 | 1.34 | 1.34 |
| Rh22–Rh32 | 2.684 | 1 | 0.370 | 1.34 | 1.34 |
| Rh32–Rh6 | 2.684 | 1 | 0.372 | 1.34 | 1.34 |
| Rh10–Rh22 | 2.685 | 1 | 0.369 | 1.34 | 1.34 |
| Rh10–Rh6 | 2.685 | 1 | 0.371 | 1.34 | 1.34 |
| Rh15–Rh22 | 2.685 | 1 | 0.370 | 1.34 | 1.34 |
| Rh15–Rh6 | 2.685 | 1 | 0.371 | 1.34 | 1.34 |
| Rh22–Rh32 | 2.685 | 1 | 0.369 | 1.34 | 1.34 |
| Rh22–Rh26 | 2.685 | 1 | 0.369 | 1.34 | 1.34 |
| Rh26–Rh6 | 2.685 | 1 | 0.370 | 1.34 | 1.34 |
| Rh32–Rh6 | 2.685 | 1 | 0.372 | 1.34 | 1.34 |
| Rh10–Rh6 | 2.686 | 1 | 0.370 | 1.34 | 1.34 |
| Rh10–Rh22 | 2.686 | 1 | 0.369 | 1.34 | 1.34 |
| Rh22–Rh26 | 2.686 | 1 | 0.369 | 1.34 | 1.34 |
| Rh26–Rh6 | 2.686 | 1 | 0.370 | 1.34 | 1.34 |
| Rh11–Rh30 | 2.688 | 2 | 0.367 | 1.34 | 1.34 |
| Rh11–Rh14 | 2.688 | 2 | 0.368 | 1.34 | 1.34 |
| Rh23–Rh27 | 2.688 | 1 | 0.368 | 1.34 | 1.34 |
| Rh27–Rh7 | 2.688 | 1 | 0.368 | 1.34 | 1.34 |
| Rh1–Rh3 | 2.689 | 1 | 0.364 | 1.34 | 1.34 |
| Rh23–Rh27 | 2.689 | 1 | 0.367 | 1.34 | 1.34 |
| Rh27–Rh7 | 2.689 | 1 | 0.368 | 1.34 | 1.34 |
| Rh17–Rh3 | 2.690 | 2 | 0.364 | 1.34 | 1.34 |
| Rh1–Rh3 | 2.691 | 1 | 0.363 | 1.35 | 1.35 |
| Rh12–Rh8 | 2.697 | 1 | 0.362 | 1.35 | 1.35 |
| Rh12–Rh8 | 2.698 | 1 | 0.362 | 1.35 | 1.35 |
| Rh28–Rh8 | 2.698 | 2 | 0.362 | 1.35 | 1.35 |
| Rh12–Rh24 | 2.700 | 2 | 0.355 | 1.35 | 1.35 |
| Rh24–Rh28 | 2.700 | 2 | 0.355 | 1.35 | 1.35 |
| Rh1–Rh20 | 2.709 | 1 | 0.353 | 1.35 | 1.35 |
| Rh17–Rh20 | 2.709 | 1 | 0.353 | 1.35 | 1.35 |
| Rh1–Rh20 | 2.710 | 1 | 0.352 | 1.35 | 1.35 |
| Rh17–Rh20 | 2.711 | 1 | 0.352 | 1.36 | 1.36 |
| Rh21–Rh4 | 2.718 | 1 | 0.353 | 1.36 | 1.36 |
| Rh1–Rh17 | 2.719 | 4 | 0.352 | 1.36 | 1.36 |
| Rh10–Rh26 | 2.719 | 4 | 0.353 | 1.36 | 1.36 |
| Rh11–Rh27 | 2.719 | 4 | 0.353 | 1.36 | 1.36 |
| Rh12–Rh28 | 2.719 | 2 | 0.351 | 1.36 | 1.36 |
| Rh13–Rh29 | 2.719 | 4 | 0.353 | 1.36 | 1.36 |
| Rh14–Rh30 | 2.719 | 4 | 0.354 | 1.36 | 1.36 |
| Rh15–Rh32 | 2.719 | 4 | 0.354 | 1.36 | 1.36 |
| Rh19–Rh2 | 2.719 | 4 | 0.349 | 1.36 | 1.36 |
| Rh20–Rh3 | 2.719 | 3 | 0.353 | 1.36 | 1.36 |
| Rh21–Rh4 | 2.719 | 1 | 0.353 | 1.36 | 1.36 |
| Rh22–Rh6 | 2.719 | 4 | 0.353 | 1.36 | 1.36 |
| Rh23–Rh7 | 2.719 | 4 | 0.353 | 1.36 | 1.36 |
| Rh24–Rh8 | 2.719 | 4 | 0.354 | 1.36 | 1.36 |
| Rh25–Rh9 | 2.719 | 3 | 0.344 | 1.36 | 1.36 |
| Rh12–Rh28 | 2.720 | 2 | 0.351 | 1.36 | 1.36 |
| Rh20–Rh3 | 2.720 | 1 | 0.353 | 1.36 | 1.36 |
| Rh21–Rh4 | 2.720 | 2 | 0.352 | 1.36 | 1.36 |
| Rh25–Rh9 | 2.720 | 1 | 0.344 | 1.36 | 1.36 |
| Rh18–Rh21 | 2.788 | 1 | 0.311 | 1.39 | 1.39 |
| Rh18–Rh4 | 2.789 | 2 | 0.310 | 1.39 | 1.39 |
| Rh18–Rh21 | 2.790 | 1 | 0.309 | 1.40 | 1.40 |
| Ge1–Rh4 | 2.559 | 1 | 0.405 | 1.18 | 1.38 |
| Ge1–Rh21 | 2.561 | 2 | 0.404 | 1.18 | 1.38 |
| Ge1–Rh4 | 2.562 | 1 | 0.404 | 1.18 | 1.38 |
| Ge3–Rh9 | 2.619 | 1 | 0.369 | 1.23 | 1.39 |
| Ge3–Rh25 | 2.620 | 1 | 0.369 | 1.23 | 1.39 |
| Ge3–Rh25 | 2.621 | 1 | 0.368 | 1.23 | 1.39 |
| Ge3–Rh9 | 2.622 | 1 | 0.368 | 1.23 | 1.39 |
| Ge4–Rh1 | 2.628 | 1 | 0.362 | 1.24 | 1.39 |
| Ge4–Rh17 | 2.628 | 1 | 0.362 | 1.24 | 1.39 |
| Ge4–Rh1 | 2.629 | 1 | 0.361 | 1.24 | 1.39 |
| Ge4–Rh17 | 2.629 | 1 | 0.362 | 1.24 | 1.39 |
| Ge2–Rh4 | 2.651 | 1 | 0.348 | 1.25 | 1.41 |
| Ge2–Rh21 | 2.652 | 2 | 0.348 | 1.25 | 1.41 |
| Ge2–Rh4 | 2.653 | 1 | 0.348 | 1.25 | 1.41 |
| Ge3–Rh28 | 2.668 | 1 | 0.339 | 1.25 | 1.41 |
| Ge3–Rh12 | 2.669 | 1 | 0.339 | 1.25 | 1.41 |
| Ge3–Rh12 | 2.670 | 1 | 0.338 | 1.25 | 1.42 |
| Ge3–Rh28 | 2.671 | 1 | 0.338 | 1.26 | 1.42 |
| Ge2–Rh2 | 2.672 | 1 | 0.330 | 1.28 | 1.39 |
| Ge2–Rh19 | 2.673 | 1 | 0.330 | 1.28 | 1.39 |
| Ge2–Rh2 | 2.674 | 1 | 0.329 | 1.28 | 1.39 |
| Ge2–Rh19 | 2.674 | 1 | 0.330 | 1.28 | 1.39 |
| Ge4–Rh19 | 2.698 | 1 | 0.317 | 1.30 | 1.40 |
| Ge4–Rh2 | 2.699 | 1 | 0.317 | 1.30 | 1.40 |
| Ge4–Rh2 | 2.700 | 1 | 0.316 | 1.30 | 1.40 |
| Ge4–Rh19 | 2.701 | 1 | 0.316 | 1.30 | 1.40 |
| Ge3–Rh31 | 2.718 | 1 | 0.319 | 1.28 | 1.44 |
| Ge2–Rh16 | 2.719 | 3 | 0.321 | 1.28 | 1.44 |
| Ge3–Rh31 | 2.719 | 1 | 0.318 | 1.28 | 1.44 |
| Ge4–Rh5 | 2.719 | 2 | 0.321 | 1.28 | 1.44 |
| Ge2–Rh16 | 2.720 | 1 | 0.321 | 1.28 | 1.44 |
| Ge3–Rh31 | 2.720 | 1 | 0.318 | 1.28 | 1.44 |
| Ge4–Rh5 | 2.720 | 1 | 0.320 | 1.28 | 1.44 |
| Ge3–Rh31 | 2.721 | 1 | 0.317 | 1.28 | 1.44 |
| Ge4–Rh5 | 2.721 | 1 | 0.320 | 1.28 | 1.44 |
| Ge1–Rh18 | 2.735 | 1 | 0.308 | 1.31 | 1.42 |
| Ge1–Rh18 | 2.736 | 1 | 0.308 | 1.31 | 1.42 |
| Ge1–Rh18 | 2.743 | 2 | 0.304 | 1.32 | 1.43 |
| Au2–Au9 | 2.719 | 2 | 0.379 | 1.36 | 1.36 |
| Au3–Au8 | 2.719 | 4 | 0.380 | 1.36 | 1.36 |
| Au11–Au5 | 2.719 | 3 | 0.378 | 1.36 | 1.36 |
| Au12–Au6 | 2.719 | 4 | 0.382 | 1.36 | 1.36 |
| Au1–Au7 | 2.720 | 4 | 0.378 | 1.36 | 1.36 |
| Au2–Au9 | 2.720 | 2 | 0.378 | 1.36 | 1.36 |
| Au11–Au5 | 2.720 | 1 | 0.378 | 1.36 | 1.36 |
| Au10–Au4 | 2.722 | 4 | 0.377 | 1.36 | 1.36 |
| Au4–Au8 | 2.925 | 1 | 0.263 | 1.46 | 1.46 |
| Au3–Au4 | 2.928 | 1 | 0.262 | 1.46 | 1.46 |
| Au10–Au9 | 2.928 | 1 | 0.259 | 1.46 | 1.46 |
| Au3–Au4 | 2.929 | 1 | 0.261 | 1.46 | 1.46 |
| Au4–Au8 | 2.931 | 1 | 0.261 | 1.47 | 1.47 |
| Au10–Au2 | 2.936 | 2 | 0.255 | 1.47 | 1.47 |
| Au10–Au9 | 2.944 | 1 | 0.252 | 1.47 | 1.47 |
| Au11–Au7 | 2.945 | 1 | 0.252 | 1.47 | 1.47 |
| Au1–Au2 | 2.947 | 1 | 0.252 | 1.47 | 1.47 |
| Au5–Au7 | 2.952 | 1 | 0.249 | 1.48 | 1.48 |
| Au1–Au9 | 2.956 | 1 | 0.248 | 1.48 | 1.48 |
| Au5–Au7 | 2.957 | 1 | 0.247 | 1.48 | 1.48 |
| Au1–Au9 | 2.958 | 1 | 0.247 | 1.48 | 1.48 |
| Au11–Au7 | 2.964 | 1 | 0.244 | 1.48 | 1.48 |
| Au1–Au2 | 2.967 | 1 | 0.243 | 1.48 | 1.48 |
| Au12–Au5 | 2.969 | 1 | 0.242 | 1.48 | 1.48 |
| Au11–Au12 | 2.970 | 1 | 0.241 | 1.49 | 1.49 |
| Au11–Au12 | 2.975 | 1 | 0.239 | 1.49 | 1.49 |
| Au12–Au5 | 2.976 | 1 | 0.239 | 1.49 | 1.49 |
| Au11–Au6 | 2.978 | 1 | 0.240 | 1.49 | 1.49 |
| Au5–Au6 | 2.980 | 1 | 0.240 | 1.49 | 1.49 |
| Au1–Au5 | 2.985 | 1 | 0.237 | 1.49 | 1.49 |
| Au5–Au6 | 2.985 | 1 | 0.238 | 1.49 | 1.49 |
| Au7–Au9 | 2.986 | 1 | 0.236 | 1.49 | 1.49 |
| Au11–Au6 | 2.986 | 1 | 0.237 | 1.49 | 1.49 |
| Au1–Au11 | 2.991 | 1 | 0.234 | 1.50 | 1.50 |
| Au2–Au7 | 2.995 | 1 | 0.233 | 1.50 | 1.50 |
| Au1–Au11 | 2.996 | 1 | 0.233 | 1.50 | 1.50 |
| Au2–Au7 | 2.998 | 1 | 0.231 | 1.50 | 1.50 |
| Au1–Au5 | 3.003 | 1 | 0.230 | 1.50 | 1.50 |
| Au7–Au9 | 3.007 | 1 | 0.228 | 1.50 | 1.50 |
| Au10–Au3 | 3.018 | 1 | 0.222 | 1.51 | 1.51 |
| Au10–Au8 | 3.019 | 1 | 0.221 | 1.51 | 1.51 |
| Au2–Au4 | 3.020 | 1 | 0.224 | 1.51 | 1.51 |
| Au10–Au8 | 3.021 | 1 | 0.221 | 1.51 | 1.51 |
| Au10–Au3 | 3.024 | 1 | 0.220 | 1.51 | 1.51 |
| Au4–Au9 | 3.029 | 2 | 0.220 | 1.51 | 1.51 |
| Au2–Au4 | 3.037 | 1 | 0.217 | 1.52 | 1.52 |
| Rh18–Au3 | 2.836 | 1 | 0.290 | 1.39 | 1.45 |
| Rh18–Au8 | 2.836 | 1 | 0.290 | 1.39 | 1.45 |
| Rh18–Au3 | 2.838 | 1 | 0.289 | 1.39 | 1.45 |
| Rh18–Au8 | 2.838 | 1 | 0.289 | 1.39 | 1.45 |
| Rh9–Au6 | 2.847 | 1 | 0.289 | 1.40 | 1.45 |
| Rh25–Au6 | 2.847 | 1 | 0.289 | 1.40 | 1.45 |
| Rh9–Au6 | 2.848 | 1 | 0.288 | 1.40 | 1.45 |
| Rh25–Au6 | 2.848 | 1 | 0.288 | 1.40 | 1.45 |
| Rh9–Au12 | 2.856 | 1 | 0.275 | 1.37 | 1.49 |
| Rh25–Au12 | 2.857 | 2 | 0.274 | 1.37 | 1.49 |
| Rh9–Au12 | 2.858 | 1 | 0.274 | 1.37 | 1.49 |

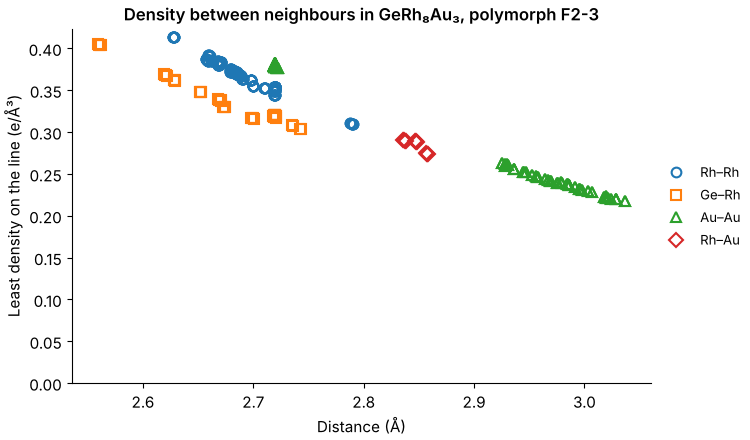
The least electron density on the straight line between each pair of neighbours, against their distance.

This is the density in e/Å³ along the densest contact of each pair of elements, against the share of the way from the first atom to the second.

| Share | Rh–Rh, 2.63 Å | Ge–Rh, 2.56 Å | Au–Au, 2.72 Å | Rh–Au, 2.84 Å |
| --- | --- | --- | --- | --- |
| 0.15 | 13.8 | 21.7 | 23 | 12.4 |
| 0.20 | 8.15 | 6.01 | 9.7 | 6.74 |
| 0.25 | 4.07 | 1.95 | 4.37 | 3.03 |
| 0.30 | 1.94 | 0.886 | 2.02 | 1.35 |
| 0.35 | 1.01 | 0.567 | 1.02 | 0.671 |
| 0.40 | 0.617 | 0.453 | 0.601 | 0.403 |
| 0.45 | 0.459 | 0.407 | 0.428 | 0.306 |
| 0.50 | 0.414 | 0.42 | 0.382 | 0.293 |
| 0.55 | 0.445 | 0.5 | 0.428 | 0.345 |
| 0.60 | 0.586 | 0.709 | 0.602 | 0.495 |
| 0.65 | 0.959 | 1.2 | 1.02 | 0.849 |
| 0.70 | 1.86 | 2.31 | 2.02 | 1.68 |
| 0.75 | 3.97 | 4.74 | 4.38 | 3.71 |
| 0.80 | 8.06 | 9.08 | 9.72 | 8.51 |
| 0.85 | 13.8 | 14.9 | 23 | 20.1 |

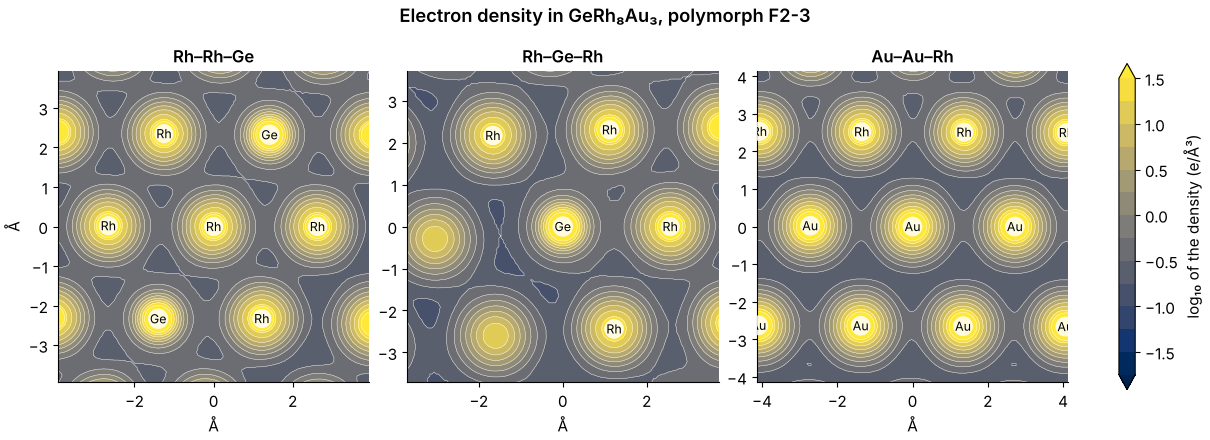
The density of all electrons in planes through Rh–Rh–Ge, Rh–Ge–Rh and Au–Au–Rh, with contours a quarter of a decade apart. Atoms within 0.35 Å of a plane are labelled.

The electron localisation function, ELF, is near 1 where electrons pair, 0.5 in a uniform gas, and near 0 between closed shells. It was found from the smooth valence orbitals on a grid of 24×24×288 points, so it is only qualitative near a nucleus, and means nothing inside the cores. These are its values along the same lines.

| Share | Rh–Rh | Ge–Rh | Au–Au | Rh–Au |
| --- | --- | --- | --- | --- |
| 0.25 | 0.60 | 0.21 | 0.55 | 0.58 |
| 0.30 | 0.47 | 0.28 | 0.45 | 0.41 |
| 0.35 | 0.34 | 0.32 | 0.35 | 0.26 |
| 0.40 | 0.28 | 0.37 | 0.28 | 0.20 |
| 0.45 | 0.29 | 0.39 | 0.24 | 0.19 |
| 0.50 | 0.29 | 0.34 | 0.24 | 0.22 |
| 0.55 | 0.26 | 0.30 | 0.24 | 0.26 |
| 0.60 | 0.24 | 0.32 | 0.28 | 0.29 |
| 0.65 | 0.29 | 0.42 | 0.35 | 0.35 |
| 0.70 | 0.44 | 0.57 | 0.46 | 0.44 |
| 0.75 | 0.59 | 0.67 | 0.55 | 0.54 |

| Pair | Mean ELF where the density is least |
| --- | --- |
| Rh–Rh | 0.27 |
| Ge–Rh | 0.35 |
| Au–Au | 0.20 |
| Rh–Au | 0.20 |

Its maxima above 0.6 that lie over 0.45 Å from every nucleus mark bonding pairs, lone pairs, or the closed outer shell of an anion or a cation. One this close to a heavy atom can lie inside its core. In a void with almost no density the function is unreliable. This is the highest beside each site.

| Nearest site | ELF | Fractional position | Distance (Å) | Next nearest | Its distance (Å) |
| --- | --- | --- | --- | --- | --- |
| Rh16 | 0.75 | 0.333 0.667 0.323 | 0.59 | Rh2 | 2.26 |
| Rh5 | 0.74 | 0.833 0.167 0.399 | 0.53 | Rh1 | 2.30 |
| Rh31 | 0.74 | 0.333 0.667 0.851 | 0.54 | Rh28 | 2.27 |
| Rh4 | 0.74 | 0.333 0.042 0.271 | 0.52 | Rh16 | 2.35 |
| Rh21 | 0.73 | 0.708 0.667 0.271 | 0.51 | Rh16 | 2.35 |
| Rh1 | 0.73 | 0.208 0.167 0.427 | 0.52 | Rh5 | 2.32 |
| Rh17 | 0.73 | 0.833 0.542 0.427 | 0.52 | Rh5 | 2.32 |
| Rh25 | 0.72 | 0.708 0.667 0.899 | 0.55 | Rh31 | 2.23 |
| Rh18 | 0.72 | 0.333 0.667 0.240 | 0.51 | Rh4 | 2.42 |
| Rh28 | 0.72 | 0.708 0.667 0.823 | 0.55 | Rh31 | 2.31 |
| Rh9 | 0.72 | 0.333 0.042 0.899 | 0.53 | Rh31 | 2.25 |
| Rh12 | 0.72 | 0.333 0.042 0.823 | 0.53 | Rh31 | 2.32 |
| Rh2 | 0.72 | 0.333 0.042 0.351 | 0.52 | Ge4 | 2.31 |
| Rh19 | 0.72 | 0.708 0.667 0.351 | 0.52 | Ge4 | 2.31 |
| Rh20 | 0.72 | 0.333 0.667 0.479 | 0.55 | Rh32 | 2.28 |
| Rh8 | 0.72 | 0.833 0.167 0.795 | 0.57 | Rh12 | 2.28 |
| Rh32 | 0.72 | 0.708 0.667 0.507 | 0.53 | Rh22 | 2.32 |
| Rh15 | 0.72 | 0.333 0.042 0.507 | 0.52 | Rh22 | 2.32 |
| Rh30 | 0.71 | 0.833 0.667 0.733 | 0.54 | Rh27 | 2.29 |
| Rh14 | 0.71 | 0.333 0.167 0.733 | 0.54 | Rh11 | 2.30 |
| Rh29 | 0.71 | 0.208 0.667 0.625 | 0.53 | Rh26 | 2.32 |
| Rh13 | 0.71 | 0.708 0.167 0.625 | 0.53 | Rh10 | 2.32 |
| Rh6 | 0.71 | 0.708 0.167 0.545 | 0.53 | Rh15 | 2.30 |
| Rh27 | 0.71 | 0.208 0.667 0.705 | 0.54 | Rh30 | 2.31 |
| Rh22 | 0.71 | 0.208 0.667 0.545 | 0.53 | Rh32 | 2.30 |
| Rh11 | 0.71 | 0.708 0.167 0.705 | 0.54 | Rh14 | 2.31 |
| Rh26 | 0.71 | 0.708 0.667 0.587 | 0.53 | Rh29 | 2.29 |
| Rh10 | 0.71 | 0.208 0.167 0.587 | 0.53 | Rh13 | 2.29 |
| Rh3 | 0.71 | 0.708 0.167 0.469 | 0.53 | Rh15 | 2.27 |
| Rh23 | 0.71 | 0.833 0.542 0.663 | 0.53 | Rh13 | 2.28 |
| Rh7 | 0.71 | 0.208 0.167 0.663 | 0.54 | Rh13 | 2.27 |
| Rh24 | 0.71 | 0.333 0.542 0.785 | 0.53 | Rh12 | 2.30 |
| Au8 | 0.64 | 0.708 0.667 0.184 | 0.51 | Au3 | 2.36 |
| Au3 | 0.64 | 0.333 0.042 0.184 | 0.51 | Au8 | 2.36 |
| Au4 | 0.64 | 0.208 0.667 0.139 | 0.51 | Au10 | 2.37 |
| Au9 | 0.64 | 0.333 0.042 0.090 | 0.52 | Au2 | 2.36 |
| Au10 | 0.64 | 0.708 0.167 0.135 | 0.51 | Au4 | 2.37 |
| Au6 | 0.64 | 0.833 0.042 0.944 | 0.52 | Au12 | 2.33 |
| Au1 | 0.63 | 0.333 0.542 0.042 | 0.52 | Au7 | 2.34 |
| Au2 | 0.63 | 0.708 0.667 0.090 | 0.53 | Au9 | 2.36 |
| Au5 | 0.63 | 0.833 0.542 0.993 | 0.52 | Au11 | 2.33 |
| Au7 | 0.63 | 0.833 0.042 0.038 | 0.52 | Au1 | 2.35 |
| Au12 | 0.63 | 0.333 0.542 0.944 | 0.52 | Au6 | 2.33 |
| Au11 | 0.63 | 0.333 0.042 0.993 | 0.52 | Au5 | 2.33 |

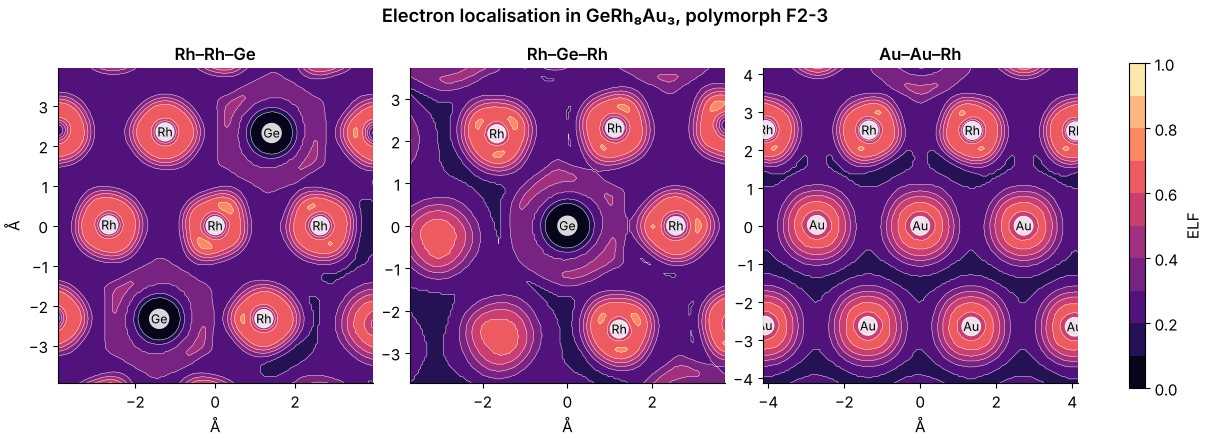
The electron localisation function of the valence electrons in planes through Rh–Rh–Ge, Rh–Ge–Rh and Au–Au–Rh. Atoms within 0.35 Å of a plane are labelled, and values inside their cores mean nothing. Any specks or ragged edges where the density is low are numerical noise.

VASP averages an electron's electrostatic energy in the smooth density over a small sphere round each nucleus. Between atoms of one element, a lower energy tends to bind the core electrons more tightly. It isn't a core level, which also feels exchange and correlation, and the true shape of the atom's own shells inside its sphere. So calculated core levels can split by more or less. These are VASP's values in eV, with the atoms in order of atomic number.

```
 average (electrostatic) potential at core
       1 -30.0041       2 -30.0799       3 -30.0474       4 -30.0979       5 -95.8334
       6 -95.7143       7 -95.8797       8 -95.7004       9 -95.7645      10 -96.0431
      11 -96.0123      12 -96.0446      13 -95.3847      14 -96.0120      15 -95.9859
      16 -95.7956      17 -96.0217      18 -96.0639      19 -96.0703      20 -95.8092
      21 -95.8349      22 -95.1865      23 -95.7132      24 -96.0256      25 -95.6994
      26 -95.9779      27 -96.0111      28 -95.8871      29 -95.3847      30 -96.0131
      31 -96.0224      32 -95.7947      33 -96.0416      34 -96.0644      35 -95.7730
      36 -96.0707      37 -90.2760      38 -90.2536      39 -90.2984      40 -90.3940
      41 -90.2350      42 -90.3290      43 -90.2450      44 -90.2981      45 -90.2536
      46 -90.1255      47 -90.2350      48 -90.2981
```

| Site | Energy at the core (eV) | Below the element's mean (eV) | Madelung potential of the Bader charges (V) |
| --- | --- | --- | --- |
| Ge1 | -30.004 | -0.05 | -3.17 |
| Ge2 | -30.080 | +0.02 | -2.88 |
| Ge3 | -30.047 | -0.01 | -1.46 |
| Ge4 | -30.098 | +0.04 | -2.71 |
| Rh1 | -95.833 | -0.03 | +1.57 |
| Rh2 | -95.714 | -0.15 | +3.26 |
| Rh3 | -95.880 | +0.02 | -0.12 |
| Rh4 | -95.700 | -0.16 | +3.48 |
| Rh5 | -95.764 | -0.10 | +2.73 |
| Rh6 | -96.043 | +0.18 | +0.03 |
| Rh7 | -96.012 | +0.15 | +0.59 |
| Rh8 | -96.045 | +0.18 | +1.15 |
| Rh9 | -95.385 | -0.48 | +1.52 |
| Rh10 | -96.012 | +0.15 | +0.21 |
| Rh11 | -95.986 | +0.12 | +0.89 |
| Rh12 | -95.796 | -0.07 | +3.39 |
| Rh13 | -96.022 | +0.16 | +0.40 |
| Rh14 | -96.064 | +0.20 | +1.00 |
| Rh15 | -96.070 | +0.21 | -0.14 |
| Rh16 | -95.809 | -0.05 | +2.66 |
| Rh17 | -95.835 | -0.03 | +1.57 |
| Rh18 | -95.186 | -0.68 | +1.91 |
| Rh19 | -95.713 | -0.15 | +3.26 |
| Rh20 | -96.026 | +0.16 | -0.35 |
| Rh21 | -95.699 | -0.16 | +3.48 |
| Rh22 | -95.978 | +0.11 | +0.16 |
| Rh23 | -96.011 | +0.15 | +0.59 |
| Rh24 | -95.887 | +0.02 | +1.37 |
| Rh25 | -95.385 | -0.48 | +1.52 |
| Rh26 | -96.013 | +0.15 | +0.22 |
| Rh27 | -96.022 | +0.16 | +0.82 |
| Rh28 | -95.795 | -0.07 | +3.39 |
| Rh29 | -96.042 | +0.18 | +0.37 |
| Rh30 | -96.064 | +0.20 | +1.00 |
| Rh31 | -95.773 | -0.09 | +4.17 |
| Rh32 | -96.071 | +0.21 | -0.14 |
| Au1 | -90.276 | +0.01 | -3.17 |
| Au2 | -90.254 | -0.02 | – |
| Au3 | -90.298 | +0.03 | -0.44 |
| Au4 | -90.394 | +0.12 | -2.69 |
| Au5 | -90.235 | -0.04 | -3.33 |
| Au6 | -90.329 | +0.06 | -1.93 |
| Au7 | -90.245 | -0.03 | -3.19 |
| Au8 | -90.298 | +0.03 | -0.44 |
| Au9 | -90.254 | -0.02 | – |
| Au10 | -90.126 | -0.14 | -2.50 |
| Au11 | -90.235 | -0.04 | -3.33 |
| Au12 | -90.298 | +0.03 | -1.72 |

The Madelung potentials are Ewald sums over point charges at the other nuclei. A higher one binds electrons more tightly, but it leaves out the atom's own charge and the shapes of its neighbours, so it need not follow small shifts. Their energy, E = ½ Σ qV, is -0.10 eV per atom with the Bader charges.
